# Thermal conductivity of the lattice: Y3Ga5B8O24, polymorph F1

The DFT runs are in VASP (r²SCAN+rVV10).

The nominal charges in Y3Ga5B8O24 are Y +3, Ga +3, B +3 and O -2.

The phonons here are calculated in the learned interatomic potential that was used for the structure search.

Phonons carry heat in two ways. Each mode travels as a particle until it is scattered, which gives κ = Σ c·v·v·τ/V from its heat capacity c, group velocity v and lifetime τ. Where branches lie closer together than their widths, heat also passes between them like a wave. That second part, the coherence, comes from the terms of the Green–Kubo formula that join two different branches at one wave vector, each weighted by a Lorentzian of their difference in frequency with the sum of their widths. It is negligible in simple crystals, but its share grows with temperature, and it can dominate in large or soft cells. Both need the modes' widths, and so the cubic part of the energy.

Polymorph F1's values are those of ordering F1-1 (P-1, 40 atoms) alone. It stands for 100% of the weight at 300 K, which is its own and that of any other orderings that weren't calculated and are assigned to it. It is periodic, so disorder among the sites isn't included.

## Polymorph F1

The structure (40 atoms in the primitive cell) is at rest in the potential, and its harmonic constants come from a supercell of 3400 atoms.

### How anharmonic it is

Six supercells were drawn at each temperature from the harmonic phonons' own distribution of displacements, with zero-point motion and without modes under 0.3 THz. The measure is the rms of the force that the harmonic constants miss, over the rms of the whole force. The test's supercell is smaller than the phonons', and has harmonic constants of its own. Perturbation theory is taken here to be rough where that passes 0.4.

| T (K) | All atoms | B | O | Ga | Y |
| --- | --- | --- | --- | --- | --- |
| 100 | 0.194 | 0.191 | 0.197 | 0.206 | 0.158 |
| 300 | 0.211 | 0.198 | 0.213 | 0.268 | 0.206 |
| 600 | 0.267 | 0.253 | 0.267 | 0.339 | 0.236 |

### Third-order force constants

Each atom of the primitive cell was moved by ±0.03 Å along each axis, together with each atom within 4.64 Å of it, in a supercell of 200 atoms. That took 60,840 supercells. From the force F on a third atom, Φ = −[F(+,+) − F(+,−) − F(−,+) + F(−,−)]/(4h²), where h is the step. The constants were kept for the 34,186 ordered sets of three atoms, the first in the primitive cell, that all lie within that range of one another. They should not depend on the order of the three, and averaging over the orders changed them by 0.44%. They should also sum to zero over any one atom, since moving the whole crystal costs nothing. The cut-off breaks that rule slightly, and restoring it changed them by 0.68%.

### Widths

A mode decays into two others, or merges with one, at a rate given by the golden rule, and its width is that rate over 2π. The sum runs over a mesh of 160 wave vectors, of which 82 are distinct, with tetrahedra for the conservation of energy. Natural isotopes add a width that doesn't depend on temperature. Widths here are full widths in THz, and a lifetime is τ = 1/(2π × width). These are the optical modes at Γ. The rule fails for a mode that is wider than its frequency, and overstates the isotopes' width in a flat branch. No separate long-range electric term is added to the phonons, so the splitting of longitudinal from transverse optical modes is missing at Γ and rough near it.

| Mode | THz | Width at 100 K | 300 K | 600 K | From isotopes | Lifetime at 300 K (ps) |
| --- | --- | --- | --- | --- | --- | --- |
| 4 | 2.29 | 0.0163 | 0.0803 | 0.1711 | 0.0000 | 1.98 |
| 5 | 3.21 | 0.0119 | 0.0631 | 0.1362 | 0.0000 | 2.52 |
| 6 | 3.58 | 0.0119 | 0.0632 | 0.1367 | 0.0000 | 2.52 |
| 7 | 3.60 | 0.0101 | 0.0645 | 0.1428 | 0.0001 | 2.46 |
| 8 | 3.65 | 0.0097 | 0.0578 | 0.1268 | 0.0003 | 2.74 |
| 9 | 3.78 | 0.0112 | 0.0642 | 0.1404 | 0.0001 | 2.48 |
| 10 | 3.89 | 0.0148 | 0.0782 | 0.1685 | 0.0002 | 2.03 |
| 11 | 4.12 | 0.0112 | 0.0608 | 0.1315 | 0.0004 | 2.60 |
| 12 | 4.32 | 0.0125 | 0.0722 | 0.1573 | 0.0004 | 2.19 |
| 13 | 4.46 | 0.0179 | 0.0930 | 0.1995 | 0.0007 | 1.70 |
| 14 | 4.65 | 0.0161 | 0.0913 | 0.1989 | 0.0004 | 1.74 |
| 15 | 4.98 | 0.0120 | 0.0715 | 0.1571 | 0.0010 | 2.19 |
| 16 | 5.03 | 0.0114 | 0.0666 | 0.1466 | 0.0007 | 2.36 |
| 17 | 5.31 | 0.0224 | 0.1134 | 0.2456 | 0.0017 | 1.38 |
| 18 | 5.42 | 0.0185 | 0.0955 | 0.2069 | 0.0012 | 1.65 |
| 19 | 5.87 | 0.0314 | 0.1190 | 0.2487 | 0.0010 | 1.33 |
| 20 | 5.89 | 0.0237 | 0.1110 | 0.2414 | 0.0003 | 1.43 |
| 21 | 6.31 | 0.0216 | 0.0887 | 0.1908 | 0.0004 | 1.79 |
| 22 | 6.42 | 0.0443 | 0.1545 | 0.3216 | 0.0009 | 1.02 |
| 23 | 6.53 | 0.0179 | 0.0836 | 0.1828 | 0.0012 | 1.88 |
| 24 | 6.57 | 0.0550 | 0.2071 | 0.4366 | 0.0013 | 0.764 |
| 25 | 6.70 | 0.0195 | 0.0985 | 0.2180 | 0.0017 | 1.59 |
| 26 | 6.81 | 0.0272 | 0.1324 | 0.2939 | 0.0010 | 1.19 |
| 27 | 6.89 | 0.0309 | 0.1429 | 0.3148 | 0.0014 | 1.10 |
| 28 | 7.03 | 0.0418 | 0.1637 | 0.3561 | 0.0020 | 0.961 |
| 29 | 7.15 | 0.0441 | 0.1718 | 0.3719 | 0.0015 | 0.919 |
| 30 | 7.32 | 0.0430 | 0.1692 | 0.3626 | 0.0014 | 0.933 |
| 31 | 7.32 | 0.0456 | 0.1878 | 0.4133 | 0.0007 | 0.845 |
| 32 | 7.59 | 0.0292 | 0.1474 | 0.3339 | 0.0013 | 1.07 |
| 33 | 7.66 | 0.0417 | 0.1420 | 0.2997 | 0.0006 | 1.12 |
| 34 | 7.98 | 0.0275 | 0.1330 | 0.3019 | 0.0010 | 1.19 |
| 35 | 8.32 | 0.0413 | 0.1881 | 0.4291 | 0.0011 | 0.841 |
| 36 | 8.45 | 0.0340 | 0.1194 | 0.2570 | 0.0011 | 1.32 |
| 37 | 8.59 | 0.0422 | 0.1582 | 0.3464 | 0.0011 | 0.999 |
| 38 | 8.69 | 0.0378 | 0.1434 | 0.3154 | 0.0015 | 1.10 |
| 39 | 8.72 | 0.0246 | 0.1023 | 0.2304 | 0.0011 | 1.54 |
| 40 | 8.79 | 0.0421 | 0.1647 | 0.3640 | 0.0016 | 0.957 |
| 41 | 8.89 | 0.0251 | 0.0899 | 0.1982 | 0.0010 | 1.75 |
| 42 | 9.26 | 0.0432 | 0.1348 | 0.2843 | 0.0010 | 1.17 |
| 43 | 9.26 | 0.0431 | 0.1362 | 0.2884 | 0.0011 | 1.16 |
| 44 | 9.53 | 0.0335 | 0.0916 | 0.1874 | 0.0011 | 1.72 |
| 45 | 9.78 | 0.0789 | 0.2512 | 0.5337 | 0.0014 | 0.630 |
| 46 | 9.86 | 0.0376 | 0.1083 | 0.2268 | 0.0009 | 1.46 |
| 47 | 9.93 | 0.1282 | 0.3710 | 0.7727 | 0.0009 | 0.428 |
| 48 | 10.14 | 0.0666 | 0.2069 | 0.4395 | 0.0017 | 0.763 |
| 49 | 10.61 | 0.0410 | 0.1248 | 0.2639 | 0.0015 | 1.26 |
| 50 | 10.61 | 0.0221 | 0.0635 | 0.1321 | 0.0019 | 2.43 |
| 51 | 10.81 | 0.0680 | 0.2064 | 0.4353 | 0.0009 | 0.768 |
| 52 | 10.92 | 0.0832 | 0.2531 | 0.5335 | 0.0005 | 0.627 |
| 53 | 10.99 | 0.1354 | 0.3518 | 0.7138 | 0.0011 | 0.451 |
| 54 | 11.02 | 0.1058 | 0.2920 | 0.6019 | 0.0009 | 0.543 |
| 55 | 11.14 | 0.0868 | 0.2638 | 0.5583 | 0.0004 | 0.602 |
| 56 | 11.57 | 0.0786 | 0.2482 | 0.5298 | 0.0018 | 0.637 |
| 57 | 11.59 | 0.0722 | 0.2117 | 0.4435 | 0.0022 | 0.744 |
| 58 | 11.85 | 0.1081 | 0.2828 | 0.5780 | 0.0030 | 0.557 |
| 59 | 12.01 | 0.0874 | 0.2468 | 0.5132 | 0.0024 | 0.639 |
| 60 | 12.16 | 0.0784 | 0.2298 | 0.4834 | 0.0017 | 0.688 |
| 61 | 12.33 | 0.1067 | 0.2712 | 0.5501 | 0.0011 | 0.584 |
| 62 | 12.50 | 0.0751 | 0.2238 | 0.4755 | 0.0017 | 0.706 |
| 63 | 12.57 | 0.0757 | 0.2096 | 0.4366 | 0.0029 | 0.749 |
| 64 | 12.82 | 0.0926 | 0.2457 | 0.5053 | 0.0034 | 0.639 |
| 65 | 13.18 | 0.0952 | 0.2429 | 0.4980 | 0.0043 | 0.644 |
| 66 | 13.30 | 0.0944 | 0.2396 | 0.4879 | 0.0067 | 0.646 |
| 67 | 13.49 | 0.0846 | 0.2060 | 0.4148 | 0.0055 | 0.752 |
| 68 | 13.69 | 0.0829 | 0.2337 | 0.5151 | 0.0042 | 0.669 |
| 69 | 13.81 | 0.1228 | 0.3227 | 0.6916 | 0.0072 | 0.482 |
| 70 | 14.32 | 0.0951 | 0.2658 | 0.5883 | 0.0167 | 0.563 |
| 71 | 14.99 | 0.1187 | 0.3049 | 0.6447 | 0.0108 | 0.504 |
| 72 | 15.20 | 0.1582 | 0.3748 | 0.7735 | 0.0001 | 0.425 |
| 73 | 18.73 | 0.1840 | 0.3141 | 0.5804 | 0.0170 | 0.481 |
| 74 | 18.86 | 0.2209 | 0.3722 | 0.6849 | 0.0033 | 0.424 |
| 75 | 18.99 | 0.2084 | 0.3538 | 0.6535 | 0.0046 | 0.444 |
| 76 | 19.19 | 0.2428 | 0.4058 | 0.7460 | 0.0042 | 0.388 |
| 77 | 19.64 | 0.2192 | 0.3595 | 0.6541 | 0.0069 | 0.434 |
| 78 | 19.77 | 0.1674 | 0.2751 | 0.4999 | 0.0038 | 0.571 |
| 79 | 19.81 | 0.2034 | 0.3326 | 0.6053 | 0.0066 | 0.469 |
| 80 | 20.03 | 0.1933 | 0.3150 | 0.5729 | 0.0043 | 0.499 |
| 81 | 20.09 | 0.1743 | 0.2853 | 0.5214 | 0.0068 | 0.545 |
| 82 | 20.36 | 0.2174 | 0.3519 | 0.6421 | 0.0062 | 0.444 |
| 83 | 20.36 | 0.2037 | 0.3350 | 0.6141 | 0.0094 | 0.462 |
| 84 | 20.53 | 0.2064 | 0.3371 | 0.6188 | 0.0114 | 0.457 |
| 85 | 20.69 | 0.2137 | 0.3396 | 0.6149 | 0.0113 | 0.454 |
| 86 | 20.73 | 0.1818 | 0.2912 | 0.5274 | 0.0187 | 0.513 |
| 87 | 20.79 | 0.2682 | 0.4149 | 0.7405 | 0.0057 | 0.378 |
| 88 | 20.96 | 0.2563 | 0.3984 | 0.7131 | 0.0031 | 0.396 |
| 89 | 22.04 | 0.0572 | 0.0908 | 0.1655 | 0.0000 | 1.75 |
| 90 | 22.39 | 0.0675 | 0.1059 | 0.1902 | 1.1567 | 0.126 |
| 91 | 22.49 | 0.0498 | 0.0797 | 0.1455 | 0.9033 | 0.162 |
| 92 | 22.70 | 0.0477 | 0.0789 | 0.1430 | 1.3364 | 0.112 |
| 93 | 22.78 | 0.0433 | 0.0724 | 0.1318 | 1.0500 | 0.142 |
| 94 | 23.12 | 0.0879 | 0.1428 | 0.2569 | 0.1890 | 0.480 |
| 95 | 23.77 | 0.0654 | 0.1126 | 0.2098 | 0.0322 | 1.10 |
| 96 | 24.34 | 0.0653 | 0.1168 | 0.2304 | 0.0051 | 1.31 |
| 97 | 28.14 | 0.1662 | 0.2417 | 0.4317 | 0.0536 | 0.539 |
| 98 | 28.19 | 0.1543 | 0.2275 | 0.4093 | 0.1295 | 0.446 |
| 99 | 28.58 | 0.2947 | 0.4043 | 0.6936 | 0.2461 | 0.245 |
| 100 | 28.63 | 0.3400 | 0.4577 | 0.7772 | 0.1759 | 0.251 |
| 101 | 28.86 | 0.1556 | 0.2314 | 0.4132 | 0.0874 | 0.499 |
| 102 | 28.88 | 0.1371 | 0.2070 | 0.3731 | 0.0331 | 0.663 |
| 103 | 29.16 | 0.1411 | 0.2063 | 0.3660 | the rule fails | none |
| 104 | 29.17 | 0.1557 | 0.2255 | 0.4004 | 0.4103 | 0.250 |
| 105 | 36.55 | 0.1290 | 0.1879 | 0.3153 | 0.8838 | 0.149 |
| 106 | 36.80 | 0.1773 | 0.2405 | 0.3883 | 0.6149 | 0.186 |
| 107 | 36.94 | 0.0867 | 0.1474 | 0.2639 | 0.7132 | 0.185 |
| 108 | 37.23 | 0.0987 | 0.1520 | 0.2605 | 0.6025 | 0.211 |
| 109 | 37.61 | 0.1429 | 0.2176 | 0.3698 | 0.3705 | 0.271 |
| 110 | 37.80 | 0.1077 | 0.1743 | 0.3042 | 0.1896 | 0.437 |
| 111 | 37.98 | 0.0762 | 0.1253 | 0.2202 | 0.7025 | 0.192 |
| 112 | 38.19 | 0.0749 | 0.1223 | 0.2139 | 0.6752 | 0.200 |
| 113 | 38.37 | 0.0850 | 0.1323 | 0.2270 | 0.5265 | 0.242 |
| 114 | 38.58 | 0.0808 | 0.1224 | 0.2071 | 0.3520 | 0.336 |
| 115 | 38.75 | 0.0906 | 0.1276 | 0.2085 | 0.7591 | 0.179 |
| 116 | 38.93 | 0.0467 | 0.0691 | 0.1154 | 0.8020 | 0.183 |
| 117 | 39.33 | 0.0486 | 0.0748 | 0.1264 | 0.4583 | 0.299 |
| 118 | 40.18 | 0.1033 | 0.1393 | 0.2187 | 0.1345 | 0.581 |
| 119 | 40.99 | 0.1421 | 0.1948 | 0.3073 | 0.3621 | 0.286 |
| 120 | 41.48 | 0.1651 | 0.2369 | 0.3807 | 0.2012 | 0.363 |

Over the whole mesh at 300 K, with the branches numbered by frequency and the means weighted by heat capacity:

| Branch | Mean THz | Heat capacity (kJ/(m³ K)) | Mean speed (km/s) | Mean width (THz) | Particle conductivity (mW/(m K)) |
| --- | --- | --- | --- | --- | --- |
| 1 | 2.25 | 35.3 | 2.332 | 0.0463 | 764.3 |
| 2 | 2.52 | 35.2 | 2.308 | 0.0477 | 700.0 |
| 3 | 2.85 | 35.0 | 2.032 | 0.0528 | 696.4 |
| 4 | 3.08 | 35.2 | 1.396 | 0.0605 | 113.9 |
| 5 | 3.29 | 35.1 | 1.644 | 0.0624 | 205.9 |
| 6 | 3.50 | 35.0 | 1.613 | 0.0614 | 174.1 |
| 7 | 3.73 | 34.8 | 1.294 | 0.0664 | 94.8 |
| 8 | 3.94 | 34.7 | 1.291 | 0.0626 | 103.7 |
| 9 | 4.12 | 34.6 | 1.108 | 0.0656 | 51.1 |
| 10 | 4.31 | 34.5 | 1.087 | 0.0625 | 55.0 |
| 11 | 4.46 | 34.4 | 1.086 | 0.0649 | 60.3 |
| 12 | 4.61 | 34.3 | 1.084 | 0.0677 | 43.5 |
| 13 | 4.75 | 34.2 | 1.122 | 0.0735 | 44.2 |
| 14 | 4.91 | 34.1 | 1.286 | 0.0769 | 60.0 |
| 15 | 5.07 | 34.0 | 1.113 | 0.0837 | 35.3 |
| 16 | 5.27 | 33.8 | 1.167 | 0.0970 | 41.8 |
| 17 | 5.46 | 33.7 | 1.159 | 0.1050 | 31.4 |
| 18 | 5.67 | 33.5 | 1.233 | 0.1074 | 36.1 |
| 19 | 5.90 | 33.3 | 1.200 | 0.1079 | 31.2 |
| 20 | 6.10 | 33.2 | 0.964 | 0.1162 | 19.0 |
| 21 | 6.27 | 33.0 | 0.910 | 0.1174 | 18.1 |
| 22 | 6.41 | 32.9 | 0.713 | 0.1238 | 10.3 |
| 23 | 6.54 | 32.8 | 0.758 | 0.1212 | 11.7 |
| 24 | 6.67 | 32.7 | 0.724 | 0.1197 | 9.9 |
| 25 | 6.81 | 32.5 | 0.694 | 0.1277 | 9.1 |
| 26 | 6.94 | 32.4 | 0.784 | 0.1282 | 10.4 |
| 27 | 7.06 | 32.3 | 0.915 | 0.1308 | 13.5 |
| 28 | 7.20 | 32.2 | 0.877 | 0.1257 | 13.6 |
| 29 | 7.36 | 32.0 | 0.832 | 0.1266 | 11.3 |
| 30 | 7.52 | 31.8 | 0.757 | 0.1287 | 10.3 |
| 31 | 7.67 | 31.7 | 0.831 | 0.1288 | 11.1 |
| 32 | 7.84 | 31.5 | 0.893 | 0.1316 | 12.3 |
| 33 | 8.07 | 31.3 | 0.845 | 0.1481 | 11.1 |
| 34 | 8.25 | 31.1 | 0.881 | 0.1523 | 10.5 |
| 35 | 8.40 | 30.9 | 0.748 | 0.1524 | 7.6 |
| 36 | 8.51 | 30.8 | 0.811 | 0.1449 | 9.0 |
| 37 | 8.62 | 30.7 | 0.720 | 0.1446 | 7.1 |
| 38 | 8.74 | 30.6 | 0.704 | 0.1433 | 6.7 |
| 39 | 8.86 | 30.4 | 0.650 | 0.1396 | 6.3 |
| 40 | 8.97 | 30.3 | 0.757 | 0.1460 | 8.0 |
| 41 | 9.11 | 30.2 | 0.678 | 0.1426 | 6.6 |
| 42 | 9.24 | 30.0 | 0.604 | 0.1454 | 5.1 |
| 43 | 9.37 | 29.8 | 0.636 | 0.1422 | 5.6 |
| 44 | 9.52 | 29.7 | 0.570 | 0.1319 | 4.7 |
| 45 | 9.66 | 29.5 | 0.679 | 0.1402 | 6.2 |
| 46 | 9.78 | 29.4 | 0.651 | 0.1362 | 5.8 |
| 47 | 10.00 | 29.1 | 0.638 | 0.1934 | 4.8 |
| 48 | 10.16 | 28.9 | 0.603 | 0.1828 | 3.9 |
| 49 | 10.35 | 28.7 | 0.615 | 0.1885 | 4.3 |
| 50 | 10.54 | 28.5 | 0.451 | 0.2575 | 1.7 |
| 51 | 10.74 | 28.2 | 0.544 | 0.2922 | 2.0 |
| 52 | 10.92 | 28.0 | 0.681 | 0.2906 | 2.8 |
| 53 | 11.28 | 27.5 | 0.735 | 0.2661 | 3.5 |
| 54 | 11.44 | 27.3 | 0.638 | 0.2559 | 3.0 |
| 55 | 11.57 | 27.2 | 0.579 | 0.2575 | 2.5 |
| 56 | 11.71 | 27.0 | 0.582 | 0.2489 | 2.4 |
| 57 | 11.84 | 26.8 | 0.548 | 0.2474 | 2.3 |
| 58 | 11.97 | 26.7 | 0.619 | 0.2466 | 2.7 |
| 59 | 12.10 | 26.5 | 0.721 | 0.2461 | 3.9 |
| 60 | 12.29 | 26.2 | 0.773 | 0.2354 | 4.1 |
| 61 | 12.48 | 26.0 | 0.758 | 0.2406 | 4.0 |
| 62 | 12.62 | 25.8 | 0.728 | 0.2393 | 3.8 |
| 63 | 12.82 | 25.6 | 0.780 | 0.2413 | 4.5 |
| 64 | 12.98 | 25.4 | 0.605 | 0.2492 | 2.5 |
| 65 | 13.15 | 25.1 | 0.714 | 0.2468 | 4.1 |
| 66 | 13.30 | 24.9 | 0.619 | 0.2454 | 2.7 |
| 67 | 13.44 | 24.7 | 0.632 | 0.2393 | 3.0 |
| 68 | 13.62 | 24.5 | 0.739 | 0.2400 | 3.9 |
| 69 | 13.96 | 24.1 | 0.925 | 0.2662 | 5.7 |
| 70 | 14.14 | 23.8 | 0.713 | 0.2761 | 3.3 |
| 71 | 14.61 | 23.2 | 0.704 | 0.3016 | 2.4 |
| 72 | 14.73 | 23.0 | 0.799 | 0.3008 | 3.1 |
| 73 | 18.72 | 17.8 | 0.344 | 0.3388 | 0.5 |
| 74 | 18.87 | 17.7 | 0.586 | 0.3520 | 1.1 |
| 75 | 19.08 | 17.4 | 0.636 | 0.3757 | 1.1 |
| 76 | 19.19 | 17.3 | 0.662 | 0.3831 | 1.2 |
| 77 | 19.37 | 17.0 | 0.638 | 0.3678 | 1.1 |
| 78 | 19.52 | 16.9 | 0.619 | 0.3726 | 1.1 |
| 79 | 19.64 | 16.7 | 0.649 | 0.3740 | 1.2 |
| 80 | 19.78 | 16.5 | 0.686 | 0.3854 | 1.2 |
| 81 | 20.00 | 16.3 | 0.448 | 0.3469 | 0.6 |
| 82 | 20.13 | 16.1 | 0.503 | 0.3679 | 0.7 |
| 83 | 20.30 | 15.9 | 0.409 | 0.3962 | 0.5 |
| 84 | 20.46 | 15.7 | 0.372 | 0.4120 | 0.4 |
| 85 | 20.56 | 15.6 | 0.447 | 0.4065 | 0.5 |
| 86 | 20.67 | 15.5 | 0.401 | 0.4108 | 0.4 |
| 87 | 20.77 | 15.4 | 0.445 | 0.4210 | 0.5 |
| 88 | 21.03 | 15.1 | 0.600 | 0.3806 | 0.9 |
| 89 | 22.31 | 13.6 | 0.628 | 0.7342 | 2.4 |
| 90 | 22.45 | 13.5 | 0.451 | 0.9144 | 0.4 |
| 91 | 22.57 | 13.4 | 0.392 | 0.7816 | 0.3 |
| 92 | 22.70 | 13.2 | 0.493 | 0.6896 | 0.4 |
| 93 | 22.84 | 13.1 | 0.556 | 0.7841 | 1.1 |
| 94 | 22.96 | 12.9 | 0.743 | 0.5681 | 2.5 |
| 95 | 23.10 | 12.8 | 1.157 | 0.5090 | 11.7 |
| 96 | 23.36 | 12.5 | 1.410 | 0.3867 | 8.7 |
| 97 | 28.19 | 8.2 | 0.127 | 0.3738 | 0.0 |
| 98 | 28.23 | 8.2 | 0.115 | 0.3655 | 0.0 |
| 99 | 28.58 | 7.9 | 0.094 | 0.5532 | 0.0 |
| 100 | 28.63 | 7.9 | 0.088 | 0.5022 | 0.0 |
| 101 | 28.82 | 7.7 | 0.107 | 0.3533 | 0.0 |
| 102 | 28.85 | 7.7 | 0.099 | 0.3482 | 0.0 |
| 103 | 29.15 | 7.5 | 0.073 | the rule fails | 0.0 |
| 104 | 29.17 | 7.5 | 0.077 | 0.6409 | 0.0 |
| 105 | 36.87 | 3.4 | 0.753 | 1.0419 | 0.1 |
| 106 | 37.17 | 3.3 | 0.633 | 1.3249 | 0.1 |
| 107 | 37.58 | 3.2 | 0.852 | 0.8803 | 0.2 |
| 108 | 37.88 | 3.1 | 0.897 | 0.9679 | 0.3 |
| 109 | 38.08 | 3.0 | 0.692 | 0.9205 | 0.1 |
| 110 | 38.31 | 2.9 | 0.707 | 0.8712 | 0.1 |
| 111 | 38.58 | 2.9 | 0.785 | 0.8494 | 0.2 |
| 112 | 38.74 | 2.8 | 0.888 | 0.8238 | 0.2 |
| 113 | 38.93 | 2.8 | 0.999 | 0.7539 | 0.3 |
| 114 | 39.13 | 2.7 | 1.030 | 0.6988 | 0.3 |
| 115 | 39.40 | 2.6 | 1.254 | 0.6148 | 0.6 |
| 116 | 39.68 | 2.5 | 1.396 | 0.5000 | 0.7 |
| 117 | 40.19 | 2.4 | 1.855 | 0.4305 | 1.5 |
| 118 | 40.79 | 2.2 | 2.272 | 0.4694 | 3.5 |
| 119 | 41.29 | 2.1 | 1.929 | 0.5895 | 1.4 |
| 120 | 41.91 | 2.0 | 2.579 | 0.5363 | 2.7 |

The heat capacity comes to 2.66 MJ/(m³ K), and the last column to 3.74 W/(m K). The mean mode moves at 0.86 km/s and has a width of 0.21 THz, against a mean spacing between branches of 43.53/120 = 0.36 THz. Weighted by the particle conductivity, the median speed is 3.88 km/s, the median lifetime 5.6 ps and the median mean free path 26 nm.

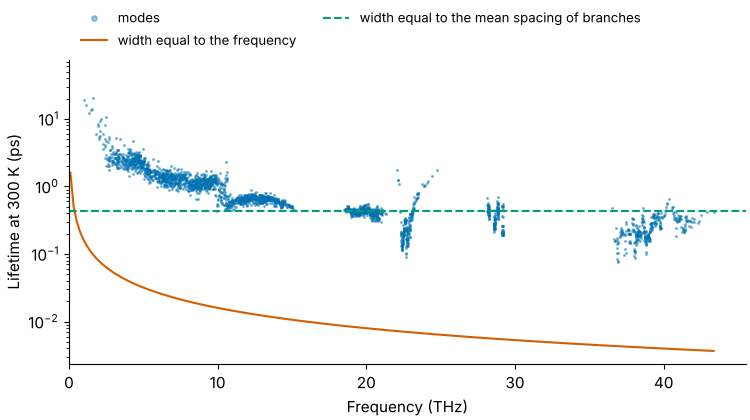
The lifetimes at 300 K of 2,500 modes of F1, picked at random from the mesh's distinct wave vectors. Modes below the dashed line overlap their neighbours, as do some above it where branches crowd. Below the solid line a mode would hardly oscillate, and none of those drawn lies there. The short lifetimes in flat branches from 29.2 THz up are probably artefacts of the rule for isotopes, which fails there.

### The conductivity

Conductivities are in W/(m K). x, y and z are the Cartesian axes in which the conventional cell's unit vectors are a = (1.000, 0.000, 0.000), b = (0.005, 1.000, 0.000), c = (0.003, 0.266, 0.964).

| T (K) | xx | yy | zz | yz | xz | xy | Mean as particles | Mean between branches | Mean in total | Width ÷ frequency, capped at 100%, mean by heat capacity |
| --- | --- | --- | --- | --- | --- | --- | --- | --- | --- | --- |
| 50 | 59.719 | 61.316 | 67.641 | −2.283 | 1.225 | −1.523 | 62.869 | 0.023 | 62.892 | 0.1% |
| 100 | 16.457 | 16.156 | 16.793 | −0.387 | 0.208 | −0.386 | 16.312 | 0.157 | 16.469 | 0.4% |
| 150 | 9.278 | 9.021 | 9.006 | −0.161 | 0.095 | −0.219 | 8.773 | 0.329 | 9.102 | 0.8% |
| 200 | 6.679 | 6.480 | 6.282 | −0.092 | 0.058 | −0.154 | 6.003 | 0.477 | 6.480 | 1.1% |
| 300 | 4.615 | 4.489 | 4.177 | −0.043 | 0.027 | −0.097 | 3.744 | 0.683 | 4.427 | 1.7% |
| 400 | 3.757 | 3.671 | 3.316 | −0.022 | 0.014 | −0.070 | 2.769 | 0.812 | 3.581 | 2.3% |
| 500 | 3.291 | 3.228 | 2.847 | −0.011 | 0.006 | −0.054 | 2.222 | 0.900 | 3.122 | 2.8% |
| 600 | 2.994 | 2.947 | 2.547 | −0.004 | 0.001 | −0.043 | 1.869 | 0.961 | 2.829 | 3.3% |
| 750 | 2.703 | 2.671 | 2.248 | 0.001 | −0.003 | −0.033 | 1.519 | 1.022 | 2.541 | 4.0% |
| 900 | 2.507 | 2.486 | 2.045 | 0.005 | −0.005 | −0.026 | 1.284 | 1.061 | 2.346 | 4.8% |

At 300 K the principal values are 4.17, 4.44 and 4.67, and the terms between branches give 15% of the mean. From 300 to 600 K the mean goes as T to the power −0.65, where particles with a classical heat capacity would give −1. The value at 50 K hangs on few modes, and is the least sure.

With the heat capacity C, the mean conductivity gives the diffusivity κ/C, which sets how fast a change of temperature spreads, and the effusivity √(κC), which sets how much heat a surface takes up.

| T (K) | κ (W/(m K)) | C (MJ/(m³ K)) | Diffusivity (mm²/s) | Effusivity (W √s/(m² K)) |
| --- | --- | --- | --- | --- |
| 100 | 16.5 | 0.921 | 17.9 | 3890 |
| 300 | 4.43 | 2.66 | 1.67 | 3430 |
| 600 | 2.83 | 3.62 | 0.783 | 3200 |

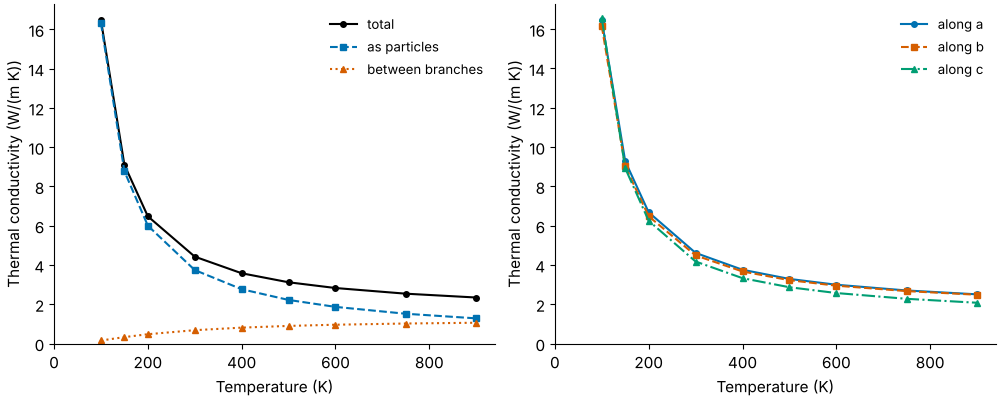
The lattice's thermal conductivity of F1, from the first run (on a mesh, with Lorentzian lines), as the mean over directions with its two parts (left), and in total along the conventional cell's axes (right).

### Which phonons carry it

| Frequency (THz) | Particle conductivity at 300 K (mW/(m K)) |
| --- | --- |
| 0.00 to 2.17 | 1428.7 |
| 2.17 to 4.34 | 1540.1 |
| 4.34 to 6.50 | 423.0 |
| 6.50 to 8.67 | 155.6 |
| 8.67 to 10.84 | 73.0 |
| 10.84 to 13.01 | 41.3 |
| 13.01 to 15.18 | 29.1 |
| 15.18 to 17.35 | 0.0 |
| 17.35 to 19.51 | 6.1 |
| 19.51 to 21.68 | 7.0 |
| 21.68 to 23.85 | 14.9 |
| 23.85 to 26.02 | 12.5 |
| 26.02 to 28.19 | 0.0 |
| 28.19 to 30.36 | 0.1 |
| 30.36 to 32.52 | 0.0 |
| 32.52 to 34.69 | 0.0 |
| 34.69 to 36.86 | 0.1 |
| 36.86 to 39.03 | 1.5 |
| 39.03 to 41.20 | 7.4 |
| 41.20 to 43.36 | 3.4 |

| Mean free path up to (nm) | Share of the particle conductivity |
| --- | --- |
| 0.48 | 1.2% |
| 0.96 | 4.1% |
| 1.9 | 10.4% |
| 3.9 | 19.3% |
| 7.7 | 30.1% |
| 15 | 40.8% |
| 31 | 52.6% |
| 62 | 71.0% |
| 124 | 93.5% |

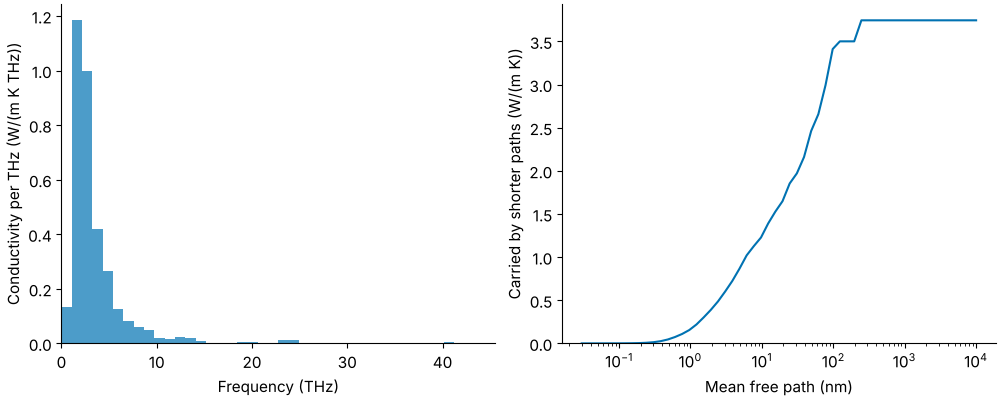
Which phonons of F1 carry the particle part of the conductivity at 300 K, by frequency (left) and accumulated over mean free path (right). Half of it comes from under 2.4 THz, and half from paths shorter than 26 nm.

Walls a distance L apart add a rate of about v/L to each mode. This is the mean conductivity with them, taking the terms between branches as unchanged, beside that of an isotopically pure crystal.

| T (K) | Large crystal | L = 10 nm | L = 30 nm | L = 100 nm | L = 1,000 nm | No isotopes |
| --- | --- | --- | --- | --- | --- | --- |
| 100 | 16.5 | 2.09 | 3.94 | 6.92 | 13.3 | 16.7 |
| 300 | 4.43 | 2.12 | 2.78 | 3.51 | 4.27 | 4.49 |
| 600 | 2.83 | 1.96 | 2.28 | 2.57 | 2.79 | 2.96 |

### Convergence

At 300 K, as means over directions in W/(m K):

| Run | Wave vectors | Range of the constants (Å) | As particles | Between branches | Total |
| --- | --- | --- | --- | --- | --- |
| Main | 160 | 4.64 | 3.744 | 0.683 | 4.427 |
| Coarser mesh | 45 | 4.64 | 3.301 | 0.674 | 3.975 |
| Coarser mesh and shorter range | 45 | 3.80 | 3.153 | 0.681 | 3.834 |

The bar below also uses the test against r²SCAN+rVV10 that was made for the thermal expansion, in which the potential's harmonic forces were 1.04 times DFT's, and its anharmonic ones 1.04 times.

The runs' differences give an error bar on the mean at 300 K. Where the finer mesh gives more, what a mesh misses is taken to go as its spacing. The particle part goes as the harmonic constants to the power 3.5, over the square of the cubic ones, and the coherence roughly as the root of the harmonic ones. Scaling each set to match DFT's forces gives the last two rows.

| Source | Arithmetic | Change (W/(m K)) |
| --- | --- | --- |
| Mesh, carried on to an endless one | (4.427 − 3.975)/(∛(160/45) − 1) | 0.859 |
| Range of the constants | 3.834 − 3.975 | −0.141 |
| The potential against DFT, in the particle part | 3.744 × (1.04²/1.04^3.5 − 1) | −0.214 |
| The potential against DFT, in the coherence | 0.683 × (1/√1.04 − 1) | −0.013 |

The root of the sum of their squares is 0.897 W/(m K).

A finite mesh misses the longest sound waves, and relaxation times treat collisions that keep the crystal momentum as if they resisted the flow. Both tend to make the value too low, and leaving out four-phonon scattering and defects makes it too high.

## The polymorph's values

At 300 K the mean is 4.4 ± 0.9 W/(m K). That bar is the mean's alone, and covers the mesh and the range of the third-order constants, and the potential's difference from DFT. It doesn't cover the harmonic supercell's size, four-phonon scattering, the shift of frequencies with temperature or defects, which may matter more.

At 300 K F1 conducts 4.61, 4.49 and 4.18 W/(m K) along its conventional axes a, b and c. Half of its particle part comes from mean free paths under 26 nm, and grains of 30 nm would bring the mean down to 2.78 W/(m K).

In F1 a coarser mesh changes the value at 300 K by −10%, so it isn't converged to better than that. No separate long-range electric term is added to the phonons, so the splitting of longitudinal from transverse optical modes is missing at Γ and rough near it. The values are for a perfect crystal, and assume that the phase survives at each temperature.


